# Growing a film: the amorphous limit and substrates: Pd2SCl6, polymorph S2

The nominal charges in Pd2SCl6 are Pd +4, S -2 and Cl -1.

Five copies of S1, of 108 atoms each, were melted in the learned potential at 2000 K, which is superheated and no melting point, and held there for 8 ps. Each liquid was relaxed as it stood, and also cooled from 1500 to 400 K at 34.4 K/ps and then relaxed.

To melt it, the crystal was expanded and heated in steps. The slowest element's mean square displacement in each step, as the median of the five, and then in each held liquid over its second half:
```
1200 K  0.66 Å²
1600 K  2.31 Å²
2000 K  5.56 Å²
in the liquids: 22.3 18.7 13.3 11.3 19.9 Å²
```

Energies in meV/atom at 0 K. Strongest Bragg peak (S1 has 0.85; above 0.5 not counted as a glass). Share of the nominal anions bonded to another one.
```
melt  quench   E - E(S1)  V/V(S1)  Bragg peak  paired anions
   1  at once     +134.4     1.10        0.11           0.46
   2  at once     +130.4     1.04        0.12           0.45
   3  at once     +134.9     1.07        0.17           0.48
   4  at once     +133.8     1.05        0.14           0.45
   5  at once     +124.9     1.07        0.11           0.45
   1  cooled       +93.8     1.09        0.12           0.46
   2  cooled       +75.8     1.13        0.13           0.46
   3  cooled       +97.7     1.12        0.17           0.48
   4  cooled       +85.0     1.13        0.14           0.46
   5  cooled       +84.2     1.08        0.16           0.45
at once: 5 glasses, lowest +124.9, mean +131.7, standard deviation 4.2
cooled: 5 glasses, lowest +75.8, mean +87.3, standard deviation 8.6
```

The samples are small and were cooled in picoseconds, so a real amorphous film would lie lower, and the limit is an upper bound. The standard deviation is between melts, and leaves out the error of the potential. Only lattices were compared, with nothing calculated of the interface or of reactions at it. Matches in large cells often arise by chance.

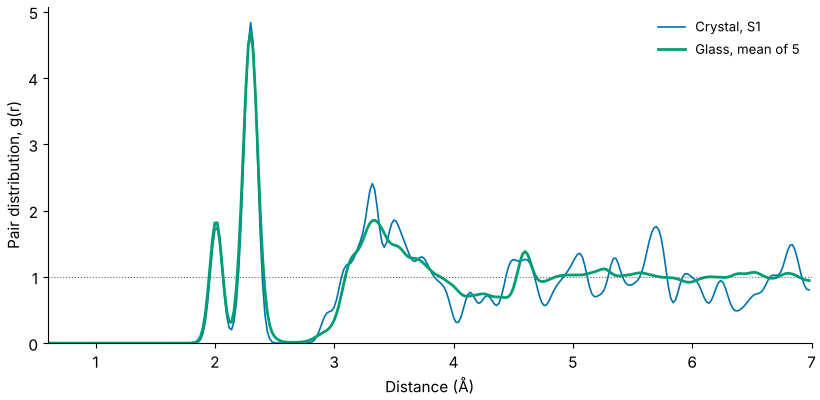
The pair distribution of all atoms in S1 and in the cooled glasses, broadened by 0.05 Å.

Each close polymorph's matches follow. Planes are indexed in the conventional cell on the first line, and a positive strain stretches the film.

```
S2: P-1, a b c 7.394 7.835 8.751, angles 115.6 97.8 96.2, from DFT
substrate  face        film plane  cells, film:substrate  area (Å²)  film's strains (%)
NaCl       (0 0 1)     (1 0 0)                       1:4       61.6  +0.76 -1.03
SrTiO3     (0 0 1)     (1 0 0)                       1:4       60.7  +0.03 -1.74
LiF        (0 0 1)     (1 0 0)                       1:8       63.3  +2.09 +0.28
KTaO3      (0 0 1)     (1 0 0)                       1:4       63.4  +2.21 +0.40
Au         (1 1 1)     (1 0 -1)                     1:10       72.9  -1.04 -2.30
GaAs       (0 0 1)     (1 0 0)                       1:4       63.8  +2.54 +0.72
substrates that match: 10 of 29, the first 6 shown
```

```
S1: P-1, a b c 7.480 7.834 8.064, angles 98.8 97.5 94.8, from DFT
substrate  face        film plane  cells, film:substrate  area (Å²)  film's strains (%)
MgO        (1 1 1)     (1 0 0)                       1:8       60.7  +0.18 -2.91
LiF        (0 0 1)     (1 0 -1)                     1:10       79.1  +1.61 -1.51
GaP        (1 1 1)     (1 0 -1)                      1:6       76.9  -0.75 -2.00
Si         (1 1 1)     (1 0 -1)                      1:6       76.7  -0.83 -2.09
CaF2       (1 1 1)     (1 0 -1)                      1:6       76.1  -1.23 -2.48
GaAs       (1 1 1)     (1 -1 0)                      1:6       82.9  +2.57 -1.11
substrates that match: 8 of 29, the first 6 shown
```

```
S3: P1, a b c 7.826 8.808 21.700, angles 79.9 85.9 64.0, from DFT
substrate  face        film plane  cells, film:substrate  area (Å²)  film's strains (%)
GaP        (0 0 1)     (0 0 1)                       1:4       59.2  -1.61 -2.95
NaCl       (0 0 1)     (0 0 1)                       1:4       61.6  +0.41 -0.95
SrTiO3     (0 0 1)     (0 0 1)                       1:4       60.7  -0.31 -1.67
LiF        (0 0 1)     (0 0 1)                       1:8       63.3  +1.74 +0.35
KTaO3      (0 0 1)     (0 0 1)                       1:4       63.4  +1.86 +0.48
GaAs       (0 0 1)     (0 0 1)                       1:4       63.8  +2.19 +0.80
substrates that match: 8 of 29, the first 6 shown
```

```
S4: P-1, a b c 6.512 7.078 10.579, angles 108.6 94.3 102.5, from DFT
substrate  face        film plane  cells, film:substrate  area (Å²)  film's strains (%)
Ge         (1 1 1)     (1 0 0)                       1:5       69.2  -0.01 -2.42
GaAs       (1 1 1)     (1 0 0)                       1:5       69.1  -0.09 -2.51
Cu         (1 1 1)     (0 1 -1)                     1:13       71.4  +2.75 +2.30
MgF2       (1 1 0)     (1 0 -1)                      1:4       78.8  +1.98 -0.83
TiO2       (1 1 0)     (1 0 -1)                      1:4       76.5  +0.65 -2.40
CaF2       (0 0 1)     (1 -1 0)                      1:6       87.9  +2.56 +0.52
substrates that match: 8 of 29, the first 6 shown
```

```
S7: P-1, a b c 6.288 7.274 9.725, angles 82.1 80.2 88.4, from DFT
substrate  face        film plane  cells, film:substrate  area (Å²)  film's strains (%)
InP        (1 1 1)     (0 0 1)                       2:6       90.0  +0.63 -2.16
Pt         (1 1 1)     (0 0 1)                      2:14       93.6  +2.59 -0.25
Al2O3      (0 0 0 1)   (0 1 0)                       2:6      117.2  +0.14 -2.88
substrates that match: 3 of 29
```

```
S8: P-1, a b c 6.666 7.303 9.700, angles 100.2 109.6 91.5, from DFT
substrate  face        film plane  cells, film:substrate  area (Å²)  film's strains (%)
MgF2       (1 1 0)     (0 1 0)                       2:6      118.1  -0.44 -2.60
substrates that match: 1 of 29
```

```
S6: P-1, a b c 6.281 8.123 8.869, angles 97.8 96.0 98.1, from DFT
substrate  face        film plane  cells, film:substrate  area (Å²)  film's strains (%)
LiF        (0 0 1)     (0 1 0)                       1:7       55.4  +1.86 -1.90
BaF2       (1 1 0)     (0 1 1)                       1:3       80.6  +2.24 -2.00
GaAs       (1 1 1)     (1 0 -1)                      1:6       82.9  +2.73 -1.66
Ge         (1 1 1)     (1 0 -1)                      1:6       83.1  +2.82 -1.58
Au         (1 1 1)     (0 1 0)                      2:15      109.3  +0.72 -2.02
Cu         (1 1 1)     (0 1 0)                      2:20      109.8  +1.56 -2.42
substrates that match: 8 of 29, the first 6 shown
```

```
S33: P-1, a b c 6.685 6.895 10.625, angles 71.3 85.6 89.2, from DFT
substrate  face        film plane  cells, film:substrate  area (Å²)  film's strains (%)
Ge         (1 1 1)     (1 0 0)                       1:5       69.2  +0.46 -0.70
GaAs       (1 1 1)     (1 0 0)                       1:5       69.1  +0.38 -0.78
MgO        (0 0 1)     (0 1 0)                       1:8       70.1  +2.04 -2.97
Cu         (1 1 1)     (0 0 1)                      2:17       93.3  +2.06 -0.79
CdTe       (1 1 0)     (0 0 1)                       2:3       90.3  +0.51 -2.56
substrates that match: 5 of 29
```

```
S38: P1, a b c 6.670 9.366 15.017, angles 78.6 88.6 81.7, from DFT
substrate  face        film plane  cells, film:substrate  area (Å²)  film's strains (%)
MgO        (0 0 1)     (0 0 1)                       1:7       61.3  -0.01 -0.77
CaF2       (1 1 1)     (0 1 0)                       1:8      101.5  +2.44 -1.07
Si         (1 1 1)     (0 1 0)                       1:8      102.3  +2.85 -0.67
Cu         (1 1 1)     (0 1 1)                      1:19      104.3  +0.55 -2.90
MgF2       (1 1 0)     (0 1 0)                       1:5       98.4  +1.27 -2.92
GaP        (1 1 1)     (0 1 0)                       1:8      102.5  +2.94 -0.59
substrates that match: 6 of 29
```

```
S5: P-1, a b c 6.664 8.866 15.149, angles 91.7 96.4 96.2, from DFT
substrate  face        film plane  cells, film:substrate  area (Å²)  film's strains (%)
Au         (1 1 1)     (0 0 1)                      2:16      116.6  -0.23 -0.48
CaF2       (1 1 1)     (0 1 -1)                      1:9      114.2  +2.12 -1.95
Si         (1 1 1)     (0 1 -1)                      1:9      115.1  +2.53 -1.55
GaP        (1 1 1)     (0 1 -1)                      1:9      115.3  +2.62 -1.47
Cu         (1 1 1)     (0 1 -1)                     1:21      115.3  +2.62 -1.47
substrates that match: 5 of 29
```

```
S16: P1, a b c 6.644 10.771 13.041, angles 88.9 77.7 83.1, from DFT
substrate  face        film plane  cells, film:substrate  area (Å²)  film's strains (%)
MgO        (0 0 1)     (0 0 1)                       1:8       70.1  -0.33 -0.99
GaP        (1 1 0)     (0 1 0)                       1:4       83.7  +1.79 -2.91
Si         (1 1 0)     (0 1 0)                       1:4       83.5  +1.71 -2.99
Cu         (1 1 1)     (0 1 1)                      1:20      109.8  +1.28 -2.20
substrates that match: 4 of 29
```

```
S29: P-1, a b c 6.664 12.740 16.848, angles 75.0 80.0 80.7, from DFT
substrate  face        film plane  cells, film:substrate  area (Å²)  film's strains (%)
GaP        (1 1 0)     (0 0 1)                       1:4       83.7  +0.61 -0.74
Si         (1 1 0)     (0 0 1)                       1:4       83.5  +0.52 -0.82
CaF2       (1 1 0)     (0 0 1)                       1:4       82.9  +0.12 -1.22
SrTiO3     (1 1 0)     (0 0 1)                       1:4       85.9  +1.94 +0.58
Cu         (1 1 1)     (0 0 1)                      1:15       82.4  +0.69 -2.39
KBr        (0 0 1)     (0 1 0)                       1:5      106.8  -0.45 -2.95
substrates that match: 6 of 29
```

```
S30: P-1, a b c 6.645 9.301 15.015, angles 80.6 78.1 86.8, from DFT
substrate  face        film plane  cells, film:substrate  area (Å²)  film's strains (%)
Cu         (1 1 1)     (0 0 1)                      1:11       60.4  +0.27 -2.40
SrTiO3     (1 1 0)     (0 1 1)                       1:5      107.4  +2.01 -1.65
MgO        (0 0 1)     (0 1 0)                      1:11       96.4  +0.93 -2.15
KBr        (0 0 1)     (0 1 1)                       1:5      106.8  +2.67 -2.78
GaP        (1 1 0)     (0 1 1)                       1:5      104.6  +0.68 -2.93
CdTe       (0 0 1)     (0 1 1)                       1:5      106.4  +2.45 -2.98
substrates that match: 6 of 29
```

Those substrates' conventional cells, in Å, as relaxed in r²SCAN+rVV10:
```
NaCl     Fm-3m     5.551 5.551 5.551
SrTiO3   Pm-3m     3.897 3.897 3.897
LiF      Fm-3m     3.977 3.977 3.977
KTaO3    Pm-3m     3.982 3.982 3.982
Au       Fm-3m     4.103 4.103 4.103
GaAs     F-43m     5.649 5.649 5.649
MgO      Fm-3m     4.187 4.187 4.187
GaP      F-43m     5.439 5.439 5.439
Si       Fd-3m     5.434 5.434 5.434
CaF2     Fm-3m     5.413 5.413 5.413
Ge       Fd-3m     5.654 5.654 5.654
Cu       Fm-3m     3.561 3.561 3.561
MgF2     P4_2/mnm  4.595 4.595 3.030
TiO2     P4_2/mnm  4.583 4.583 2.951
InP      F-43m     5.887 5.887 5.887
Pt       Fm-3m     3.929 3.929 3.929
Al2O3    R-3c      4.750 4.750 12.962
BaF2     Fm-3m     6.166 6.166 6.166
CdTe     F-43m     6.523 6.523 6.523
KBr      Fm-3m     6.537 6.537 6.537
```
